# Adsorption of small molecules: SrVPo3, polymorph S1

The nominal charges in SrVPo3 are Sr +2, V +4 and Po -2.

## Set-up

The slabs are cut from polymorph S1, as DFT relaxed it. Its indices are those of the surface energies.

The adsorption energy is E = E_both − E_slab − E_molecule, which is negative where the molecule binds. It bears on how the crystal takes to air, and on its use as a sensor or a catalyst.

The face is (001), on its best cut. It is the upper side of the (001) slab, whose other side differs and isn't searched. It is in a slab of 40 atoms whose surface cell is 6.87 by 7.05 Å at 90.0°, with one molecule in it. The sites are searched in PET-MAD, an open machine-learned potential trained on r²SCAN, with the D3 dispersion correction added. In each try the molecule is turned at random, lowered at a random place until it touches, and relaxed together with 0 of the slab's atoms. Those over 4 Å under the top are held. So are the magnetic atoms and their nearest neighbours, out to 1.15 times each one's shortest distance, since PET-MAD has no spin. Any binding to them is therefore unsure, in either direction. Water is also started split, as OH and H. A molecule counts as split if its own bonds have changed. After each try the molecule is taken away and the face relaxed again. If that lies over 0.05 eV under the clean face, the molecule has also set off a change of the face, and E_slab is the changed face's energy. A try doesn't count if it gains over 6 eV, if it only swaps an H with the slab, or if the molecule or a piece of it ends over 4.5 Å from the slab.

## The search

PET-MAD returned −197.1021 eV for the clean slab, and the following for the molecules alone.

| Molecule | Energy (eV) | Bonds (Å) |
| --- | --- | --- |
| H₂O | −15.3019 | O–H 0.96, O–H 0.96 |
| CO₂ | −24.7570 | C–O 1.16, C–O 1.16 |
| CO | −16.0395 | O–C 1.13 |
| NH₃ | −20.7768 | N–H 1.01, N–H 1.01, N–H 1.01 |

### H₂O

The contacts are the shortest distance from each of the molecule's elements to the slab, and name the molecule's atom first. The height is its mean above the face's outermost atom.

| Started | Ended | Energy (eV) | E_slab (eV) | Adsorption energy (eV) | Its bonds (Å) | Closest contacts (Å) | Height (Å) | Face's largest move (Å) | Counts |
| --- | --- | --- | --- | --- | --- | --- | --- | --- | --- |
| whole | whole | −212.6488 | −197.1021 | −0.245 | O–H 0.96, O–H 0.96 | H–Po 3.31, O–Po 3.49 | 2.81 | 0.00 | yes |
| whole | whole | −212.6462 | −197.1021 | −0.242 | O–H 0.96, O–H 0.96 | H–Po 3.14, O–Po 3.48 | 2.84 | 0.00 | yes |
| whole | whole | −212.6453 | −197.1021 | −0.241 | O–H 0.96, O–H 0.96 | H–Po 3.16, O–Po 3.36 | 2.79 | 0.00 | yes |
| whole | whole | −212.6320 | −197.1021 | −0.228 | O–H 0.96, O–H 0.96 | H–Po 2.90, O–Po 3.54 | 2.85 | 0.00 | yes |
| whole | whole | −212.6241 | −197.1021 | −0.220 | O–H 0.96, O–H 0.96 | H–Po 3.11, O–Po 3.34 | 2.81 | 0.00 | yes |
| whole | whole | −212.6128 | −197.1021 | −0.209 | O–H 0.96, O–H 0.96 | H–Po 3.40, O–Po 3.46 | 2.77 | 0.00 | yes |
| whole | whole | −212.6028 | −197.1021 | −0.199 | O–H 0.96, O–H 0.96 | O–Po 3.39, H–Po 3.48 | 2.74 | 0.00 | yes |
| whole | whole | −212.5927 | −197.1021 | −0.189 | O–H 0.96, O–H 0.96 | H–Po 3.02, O–Po 3.40 | 2.78 | 0.00 | yes |
| whole | whole | −212.5514 | −197.1021 | −0.147 | O–H 0.96, O–H 0.96 | H–Po 3.58, O–Po 3.60 | 3.29 | 0.00 | yes |
| whole | whole | −212.5341 | −197.1021 | −0.130 | O–H 0.96, O–H 0.96 | H–Po 3.21, O–Po 3.47 | 3.51 | 0.00 | yes |
| whole | whole | −212.5221 | −197.1021 | −0.118 | O–H 0.96, O–H 0.96 | H–Po 3.12, O–Po 3.60 | 2.97 | 0.00 | yes |
| whole | whole | −212.5192 | −197.1021 | −0.115 | O–H 0.96, O–H 0.96 | H–Po 3.15, O–Po 3.58 | 3.11 | 0.00 | yes |
| whole | whole | −212.5059 | −197.1021 | −0.102 | O–H 0.96, O–H 0.96 | H–Po 3.30, O–Po 3.60 | 3.00 | 0.00 | yes |
| whole | whole | −212.4821 | −197.1021 | −0.078 | O–H 0.96, O–H 0.96 | H–Po 3.07, O–Po 3.74 | 2.98 | 0.00 | yes |
| split | split | −210.5746 | −197.1021 | 1.829 | O–H 0.97 | H–V 1.64, O–Po 2.17 | 0.83 | 0.00 | yes |
| split | split | −210.4370 | −197.1021 | 1.967 | O–H 0.97 | H–Po 1.78, O–Po 2.17 | 1.66 | 0.00 | yes |
| split | split | −210.4132 | −197.1021 | 1.991 | O–H 0.97 | H–Po 1.78, O–Po 2.17 | 1.65 | 0.00 | yes |
| split | split | −210.4104 | −197.1021 | 1.994 | O–H 0.97 | H–Po 1.78, O–Po 2.17 | 1.67 | 0.00 | yes |
| split | split | −210.4068 | −197.1021 | 1.997 | O–H 0.97 | H–Po 1.78, O–Po 2.17 | 1.66 | 0.00 | yes |
| split | split | −210.1845 | −197.1021 | 2.219 | O–H 0.97 | H–V 1.65, O–Po 2.17 | 1.08 | 0.00 | yes |
| split | split | −210.0862 | −197.1021 | 2.318 | O–H 0.97 | H–Po 1.77, O–Po 2.37 | 1.82 | 0.00 | yes, though still falling |
| split | split | −210.0781 | −197.1021 | 2.326 | O–H 0.96 | H–Po 1.76, O–Po 2.35 | 1.65 | 0.00 | yes |
| split | split | −210.0580 | −197.1021 | 2.346 | O–H 0.97 | H–Po 1.77, O–Po 2.51 | 1.81 | 0.00 | yes |
| split | split | −210.0541 | −197.1021 | 2.350 | O–H 0.98 | H–Po 1.77, O–Po 2.53 | 1.65 | 0.00 | yes, though still falling |
| split | split | −209.8258 | −197.1021 | 2.578 | O–H 0.96 | H–Po 1.78, O–Po 2.26 | 1.98 | 0.00 | yes, though still falling |
| split | split | −209.7737 | −197.1021 | 2.630 | O–H 0.97 | H–Po 2.03, O–Po 2.16 | 1.53 | 0.00 | yes |
| split | split | −209.7543 | −197.1021 | 2.650 | O–H 0.96 | H–Po 1.82, O–Po 2.17 | 1.71 | 0.00 | yes |
| split | split | −209.6825 | −197.1021 | 2.722 | O–H 0.96 | H–Po 1.86, O–Po 2.16 | 1.47 | 0.00 | yes |

### CO₂

| Started | Ended | Energy (eV) | E_slab (eV) | Adsorption energy (eV) | Its bonds (Å) | Closest contacts (Å) | Height (Å) | Face's largest move (Å) | Counts |
| --- | --- | --- | --- | --- | --- | --- | --- | --- | --- |
| whole | whole | −222.2627 | −197.1021 | −0.404 | C–O 1.16, C–O 1.16 | C–Po 3.58, O–Po 3.62 | 3.31 | 0.00 | yes |
| whole | whole | −222.2616 | −197.1021 | −0.403 | C–O 1.16, C–O 1.16 | O–Po 3.93, C–Po 4.14 | 4.00 | 0.00 | yes |
| whole | whole | −222.2574 | −197.1021 | −0.398 | C–O 1.16, C–O 1.16 | O–Po 3.78, C–Po 3.78 | 3.23 | 0.00 | yes |
| whole | whole | −222.2451 | −197.1021 | −0.386 | C–O 1.16, C–O 1.16 | C–Po 3.86, O–Po 3.91 | 3.19 | 0.00 | yes |
| whole | whole | −222.2228 | −197.1021 | −0.364 | C–O 1.16, C–O 1.16 | O–Po 3.75, C–Po 3.87 | 3.14 | 0.00 | yes |
| whole | whole | −222.2204 | −197.1021 | −0.361 | C–O 1.16, C–O 1.16 | O–Po 3.56, C–Po 3.86 | 3.29 | 0.00 | yes |
| whole | whole | −222.2177 | −197.1021 | −0.359 | C–O 1.16, C–O 1.16 | O–Po 3.74, C–Po 3.82 | 3.29 | 0.00 | yes |
| whole | whole | −222.2160 | −197.1021 | −0.357 | C–O 1.16, C–O 1.16 | O–Po 3.75, C–Po 3.97 | 3.18 | 0.00 | yes |
| whole | whole | −222.1809 | −197.1021 | −0.322 | C–O 1.16, C–O 1.16 | O–Po 3.67, C–Po 4.04 | 3.28 | 0.00 | yes |
| whole | whole | −222.1791 | −197.1021 | −0.320 | C–O 1.16, C–O 1.16 | C–Po 3.69, O–Po 3.70 | 3.33 | 0.00 | yes |
| whole | whole | −222.1755 | −197.1021 | −0.316 | C–O 1.16, C–O 1.16 | C–Po 3.67, O–Po 3.73 | 3.46 | 0.00 | yes |
| whole | whole | −222.1538 | −197.1021 | −0.295 | C–O 1.16, C–O 1.16 | O–Po 3.51, C–Po 4.23 | 3.79 | 0.00 | yes |
| whole | whole | −222.1397 | −197.1021 | −0.281 | C–O 1.16, C–O 1.16 | O–Po 3.66, C–Po 3.98 | 3.57 | 0.00 | yes |
| whole | whole | −222.1268 | −197.1021 | −0.268 | C–O 1.16, C–O 1.16 | O–Po 3.71, C–Po 4.25 | 3.64 | 0.00 | yes |

### CO

| Started | Ended | Energy (eV) | E_slab (eV) | Adsorption energy (eV) | Its bonds (Å) | Closest contacts (Å) | Height (Å) | Face's largest move (Å) | Counts |
| --- | --- | --- | --- | --- | --- | --- | --- | --- | --- |
| whole | whole | −213.3147 | −197.1021 | −0.173 | O–C 1.13 | C–Po 3.74, O–Po 3.95 | 3.46 | 0.00 | yes |
| whole | whole | −213.3065 | −197.1021 | −0.165 | O–C 1.13 | C–Po 3.80, O–Po 3.84 | 3.13 | 0.00 | yes |
| whole | whole | −213.2933 | −197.1021 | −0.152 | O–C 1.13 | O–Po 4.09, C–Po 4.33 | 3.93 | 0.00 | yes |
| whole | whole | −213.2736 | −197.1021 | −0.132 | O–C 1.13 | O–Po 3.79, C–Po 4.02 | 3.37 | 0.00 | yes |
| whole | whole | −213.2728 | −197.1021 | −0.131 | O–C 1.13 | O–Po 3.73, C–Po 3.80 | 3.18 | 0.00 | yes |
| whole | whole | −213.2452 | −197.1021 | −0.104 | O–C 1.13 | C–Po 4.08, O–Po 4.17 | 3.79 | 0.00 | yes |
| whole | whole | −213.2438 | −197.1021 | −0.102 | O–C 1.13 | C–Po 3.93, O–Po 4.03 | 3.57 | 0.00 | yes |
| whole | whole | −213.2376 | −197.1021 | −0.096 | O–C 1.13 | C–Po 3.69, O–Po 3.99 | 3.36 | 0.00 | yes |
| whole | whole | −213.2275 | −197.1021 | −0.086 | O–C 1.13 | C–Po 3.85, O–Po 4.10 | 3.22 | 0.00 | yes |
| whole | whole | −213.2221 | −197.1021 | −0.081 | O–C 1.13 | C–Po 3.88, O–Po 4.00 | 3.18 | 0.00 | yes |
| whole | whole | −213.2181 | −197.1021 | −0.077 | O–C 1.13 | O–Po 3.97, C–Po 4.33 | 3.56 | 0.00 | yes |
| whole | whole | −213.2160 | −197.1021 | −0.074 | O–C 1.13 | C–Po 3.68, O–Po 4.25 | 3.32 | 0.00 | yes |
| whole | whole | −213.2144 | −197.1021 | −0.073 | O–C 1.13 | C–Po 3.70, O–Po 4.34 | 3.55 | 0.00 | yes |
| whole | whole | −213.1480 | −197.1021 | −0.006 | O–C 1.13 | C–Po 3.91, O–Po 4.23 | 3.46 | 0.00 | yes |

### NH₃

| Started | Ended | Energy (eV) | E_slab (eV) | Adsorption energy (eV) | Its bonds (Å) | Closest contacts (Å) | Height (Å) | Face's largest move (Å) | Counts |
| --- | --- | --- | --- | --- | --- | --- | --- | --- | --- |
| whole | whole | −218.0246 | −197.1021 | −0.146 | N–H 1.01, N–H 1.01, N–H 1.01 | N–Po 3.45, H–Po 3.53 | 2.92 | 0.00 | yes |
| whole | whole | −218.0149 | −197.1021 | −0.136 | N–H 1.01, N–H 1.01, N–H 1.01 | H–Po 3.37, N–Po 3.44 | 2.87 | 0.00 | yes |
| whole | whole | −218.0122 | −197.1021 | −0.133 | N–H 1.01, N–H 1.01, N–H 1.01 | H–Po 3.22, N–Po 3.51 | 2.99 | 0.00 | yes |
| whole | whole | −217.9501 | −197.1021 | −0.071 | N–H 1.01, N–H 1.01, N–H 1.01 | H–Po 3.18, N–Po 3.60 | 3.43 | 0.00 | yes |
| whole | whole | −217.9179 | −197.1021 | −0.039 | N–H 1.01, N–H 1.01, N–H 1.01 | H–Po 3.02, N–Po 3.97 | 3.40 | 0.00 | yes |
| whole | whole | −217.9159 | −197.1021 | −0.037 | N–H 1.01, N–H 1.01, N–H 1.01 | H–Po 3.12, N–Po 3.83 | 3.58 | 0.00 | yes |
| whole | whole | −217.9148 | −197.1021 | −0.036 | N–H 1.01, N–H 1.01, N–H 1.01 | H–Po 3.30, N–Po 4.01 | 3.05 | 0.00 | yes |
| whole | whole | −217.9146 | −197.1021 | −0.036 | N–H 1.01, N–H 1.01, N–H 1.01 | N–Po 3.33, H–Po 3.48 | 3.51 | 0.00 | yes |
| whole | whole | −217.9126 | −197.1021 | −0.034 | N–H 1.01, N–H 1.01, N–H 1.01 | H–Po 3.45, N–Po 3.48 | 3.07 | 0.00 | yes |
| whole | whole | −217.9068 | −197.1021 | −0.028 | N–H 1.01, N–H 1.01, N–H 1.01 | H–Po 3.38, N–Po 3.47 | 3.09 | 0.00 | yes |
| whole | whole | −217.9057 | −197.1021 | −0.027 | N–H 1.01, N–H 1.01, N–H 1.01 | H–Po 3.34, N–Po 3.96 | 3.06 | 0.00 | yes |
| whole | whole | −217.9002 | −197.1021 | −0.021 | N–H 1.01, N–H 1.01, N–H 1.01 | H–Po 3.14, N–Po 3.99 | 3.04 | 0.00 | yes |
| whole | whole | −217.8911 | −197.1021 | −0.012 | N–H 1.01, N–H 1.01, N–H 1.01 | H–Po 2.99, N–Po 3.89 | 3.14 | 0.00 | yes |
| whole | whole | −217.8845 | −197.1021 | −0.006 | N–H 1.01, N–H 1.01, N–H 1.01 | H–Po 3.19, N–Po 3.95 | 2.96 | 0.00 | yes |

For the most strongly bound try, CO₂, E = −222.2627 − (−197.1021) − (−24.7570) = −0.404 eV. The whole search took 2 minutes on a machine with 60 CPU cores.

## Result

| Molecule | PET-MAD (eV) | Closest contacts (Å) |
| --- | --- | --- |
| CO₂ | −0.40 | C–Po 3.58, O–Po 3.62 |
| H₂O | −0.24 | H–Po 3.31, O–Po 3.49 |
| CO | −0.17 | C–Po 3.74, O–Po 3.95 |
| NH₃ | −0.15 | N–Po 3.45, H–Po 3.53 |
| H₂O, split | 1.83 | H–V 1.64, O–Po 2.17 |

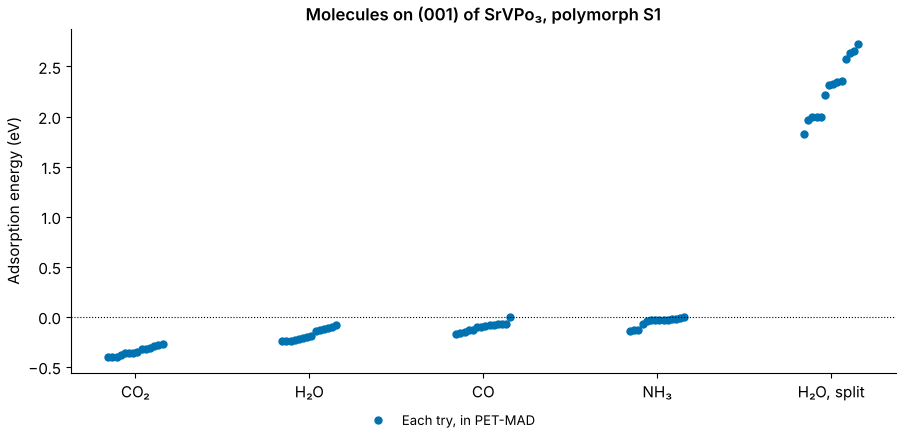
The adsorption energy at the end of each try that counts. Below zero the molecule is bound.

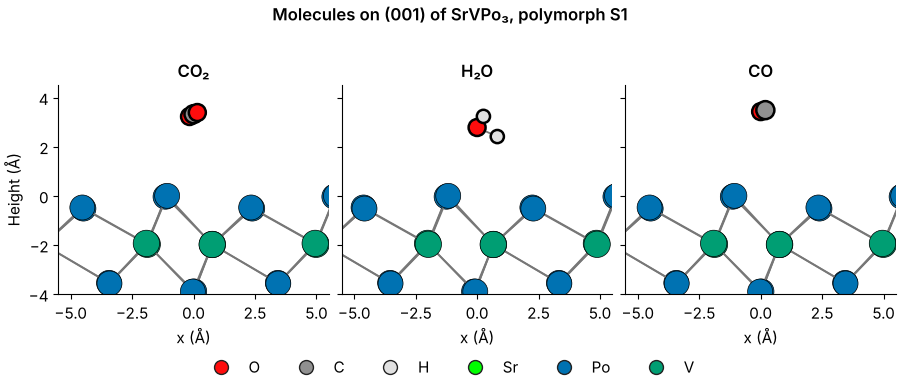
The geometries of the most strongly bound molecules in PET-MAD, seen along y, with a slice of the slab 7.2 Å deep. The molecule's atoms have heavy outlines and are drawn in front, and heights are from the face's outermost atom, which can lie outside the slice.

## Limits

These are static energies at 0 K for one molecule in each cell, with no zero-point energy or entropy. No barrier to splitting was calculated, and a search from random starts can miss the lowest site. Molecules with a spin, such as O₂, were left out, as PET-MAD has none. CO₂ was only started straight, and its lowest try stayed nearly so. Bent and bonded to the face, it might bind far more strongly. Spin–orbit coupling is left out, though it is strong in Po. No try has a value in DFT, so these have no error bar.

## Warnings and later runs

These are from the report's output for this calculation, and apply here too.

PET-MAD usually overbinds CO₂. On other faces, DFT bound it more weakly in 95% of 257 checks, by a median of 0.15 eV, or 28%.
